# Isotope shifts of the vibrations: RbXeF3, polymorph S37

The nominal charges in RbXeF3 are Rb +1, Xe +2 and F -1.

The modes are from r²SCAN+rVV10, in our DFT code.

Changing an isotope changes the masses and leaves the force constants alone, so the shifts show which atoms each line belongs to. The dynamical matrix was built again from the force constants that were calculated for the vibrations at Γ, with each of the elements below in turn given another mass, and modes were paired by the overlap of their eigenvectors. A star marks a pair whose squared overlap is under 0.7, where the new mass mixes neighbouring modes and the shift means little. The masses are physical constants.

| Element | Usual mass (amu) | Substituted mass (amu) |
| --- | --- | --- |
| Rb | 85.468 | 86.909 |

| cm⁻¹ | Symmetry | Rb's share (%), and shift with ⁸⁷Rb (cm⁻¹) |
| --- | --- | --- |
| 30.3 | A | 4, -0.01 |
| 32.9 | B | 39, -0.11 |
| 47.4 | B | 15, -0.06 |
| 47.8 | A | 55, -0.22 |
| 54.2 | A | 58, -0.27 |
| 70.3 | A | 6, -0.03 |
| 78.1 | B | 43, -0.28 |
| 84.2 | B | 19, -0.14 |
| 85.0 | A | 21, -0.15 |
| 94.0 | A | 81, -0.64 |
| 95.3 | B | 67, -0.53 |
| 127.8 | A | 3, -0.03 |
| 128.3 | B | 3, -0.04 |
| 161.9 | A | 13, -0.18 |
| 170.2 | B | 23, -0.33 |
| 185.8 | A | 16, -0.24 |
| 189.7 | B | 11, -0.17 |
| 192.3 | A | 8, -0.13 |
| 197.3 | B | 11, -0.18 |
| 206.6 | B | 5, -0.08 |
| 207.7 | A | 2, -0.03 |
| 239.1 | B | 2, -0.03 |
| 243.5 | A | 2, -0.03 |
| 478.4 | A | 0, 0.00 |
| 485.2 | B | 0, 0.00 |
| 490.0 | A | 0, 0.00 |
| 493.7 | B | 0, 0.00 |

For a small change of mass, or a mode that the element dominates, and unless the mode mixes with a near one of its own symmetry, a shift is close to ω[√(1 − s(1 − m/m′)) − 1], where m and m′ are the two masses and s is the element's share of the kinetic energy. That is exact for a diatomic molecule, and for any mode to first order in the change of mass. For the mode at 94 cm⁻¹ (A) with ⁸⁷Rb that is 94.0 × [√(1 − 0.814 × 0.0166) − 1] = -0.64 cm⁻¹, against -0.64 from the whole matrix. The shifts are harmonic, and leave out the change of volume and the disorder of a mixture of isotopes.

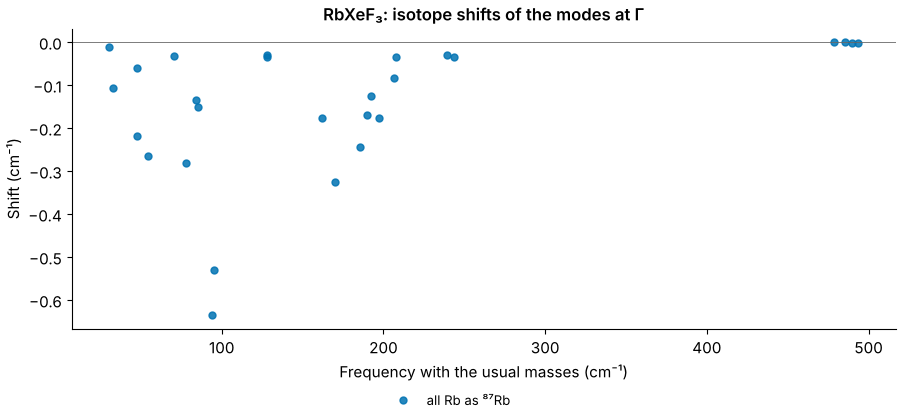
How far each real mode at Γ of polymorph S37 of RbXeF3 moves when all atoms of one element are given another isotope's mass.
